# The orderings of BaTi12Zn4 on framework F2

BaTi12Zn4 is treated as an alloy, with no charges. This lists ways in which its elements can be arranged on one framework, each relaxed, atoms and cell together. These energies come from a learned interatomic potential, not from DFT, and are for static structures at zero pressure.

Framework F2 was taken from state S18. In its cell of 34 atoms, Ti and Zn share sites, which gives 10518300 arrangements. With the shared sites taken as alike it has space group Cmcm, and 8 symmetry operations map the cell on itself. 1388 distinct ones were relaxed. A lattice cluster expansion proposed most of them, by importance sampling, but every energy is the potential's own. In 1 the atoms left the framework as they relaxed.

The mean cell, in Å and degrees: a 4.033, b 4.048, c 39.557, α 90.0, β 92.9, γ 90.0
Its other atoms, in fractional coordinates:
Ba 0.774 0.000 0.548
Ba 0.725 0.500 0.451
The shared sites:
1 0.602 0.500 0.204
2 0.525 0.000 0.051
3 0.000 0.000 0.999
4 0.923 0.500 0.845
5 0.897 0.000 0.795
6 0.820 0.500 0.640
7 0.653 0.500 0.307
8 0.628 0.000 0.255
9 0.576 0.000 0.153
10 0.551 0.500 0.102
11 0.974 0.500 0.948
12 0.872 0.500 0.743
13 0.948 0.000 0.897
14 0.846 0.000 0.692
15 0.679 0.000 0.359
16 0.102 0.000 0.204
17 0.025 0.500 0.051
18 0.500 0.500 0.000
19 0.423 0.000 0.846
20 0.397 0.500 0.794
21 0.320 0.000 0.640
22 0.297 0.500 0.593
23 0.154 0.000 0.308
24 0.128 0.500 0.256
25 0.076 0.500 0.152
26 0.051 0.000 0.102
27 0.474 0.000 0.948
28 0.372 0.000 0.743
29 0.448 0.500 0.897
30 0.345 0.500 0.691
31 0.202 0.000 0.405
32 0.179 0.500 0.359

Each line gives the elements on the shared sites in that order, the space group before relaxing if it isn't P1, the number of arrangements that symmetry makes the same as this one, the relaxed volume in Å³/atom, and the energy in meV per atom above the lowest state of BaTi12Zn4 that the search found. These are the 100 lowest of the 1388, in no order.

Ti Ti Ti Ti Ti Ti Ti Zn Ti Zn Zn Ti Ti Ti Ti Ti Ti Ti Ti Ti Ti Zn Ti Ti Ti Zn Zn Zn Ti Ti Zn Ti, Amm2, ×2, 19.17, +8.3
Ti Zn Ti Ti Ti Ti Ti Zn Ti Ti Ti Zn Zn Ti Ti Ti Ti Ti Ti Ti Ti Zn Ti Zn Ti Ti Ti Zn Ti Ti Zn Ti, Amm2, ×2, 19.19, +7.4
Ti Ti Ti Ti Ti Ti Ti Zn Ti Ti Ti Zn Ti Ti Ti Ti Ti Ti Ti Ti Ti Zn Ti Zn Ti Zn Zn Zn Ti Ti Zn Ti, Amm2, ×2, 19.19, +7.4
Ti Ti Ti Zn Ti Ti Ti Zn Ti Zn Ti Ti Ti Ti Ti Ti Ti Ti Zn Ti Ti Zn Ti Zn Ti Zn Ti Ti Ti Ti Zn Ti, Amm2, ×2, 19.30, +5.0
Zn Zn Ti Ti Ti Ti Ti Ti Ti Ti Ti Zn Ti Ti Ti Zn Zn Ti Ti Ti Ti Zn Ti Ti Ti Ti Ti Zn Ti Ti Zn Ti, Amm2, ×2, 19.25, +4.6
Ti Zn Ti Ti Zn Ti Ti Zn Ti Ti Ti Ti Zn Ti Ti Ti Zn Ti Ti Ti Ti Zn Ti Zn Ti Ti Ti Ti Ti Ti Zn Ti, Amm2, ×2, 19.10, +8.5
Ti Ti Zn Ti Ti Ti Ti Ti Zn Ti Ti Ti Ti Ti Ti Ti Ti Zn Zn Ti Ti Zn Ti Ti Zn Ti Ti Zn Ti Ti Zn Ti, Amm2, ×2, 19.17, +9.3
Ti Ti Ti Ti Ti Ti Ti Zn Ti Zn Zn Zn Ti Ti Ti Ti Ti Ti Ti Ti Ti Zn Ti Zn Ti Ti Zn Ti Ti Ti Zn Ti, Amm2, ×2, 19.14, +7.8
Ti Ti Ti Zn Ti Ti Ti Zn Ti Zn Ti Ti Ti Ti Ti Ti Ti Zn Zn Ti Ti Zn Ti Zn Ti Ti Ti Ti Ti Ti Zn Ti, Amm2, ×2, 19.14, +8.8
Zn Zn Ti Ti Ti Ti Ti Ti Ti Ti Ti Zn Ti Ti Ti Zn Ti Ti Ti Ti Ti Zn Ti Ti Ti Ti Ti Zn Zn Ti Zn Ti, Amm2, ×2, 19.15, +8.1
Ti Zn Ti Ti Ti Ti Ti Ti Ti Ti Ti Zn Zn Ti Ti Ti Ti Ti Ti Ti Ti Zn Ti Zn Ti Ti Ti Zn Zn Ti Zn Ti, Amm2, ×2, 19.15, +7.7
Ti Ti Ti Ti Ti Ti Ti Zn Zn Ti Ti Zn Zn Ti Ti Ti Ti Ti Ti Ti Ti Zn Ti Ti Ti Ti Ti Zn Zn Ti Zn Ti, Amm2, ×2, 19.15, +8.8
Ti Zn Ti Ti Ti Ti Ti Zn Ti Ti Ti Ti Zn Ti Ti Ti Ti Ti Ti Ti Ti Zn Ti Zn Ti Ti Ti Zn Zn Ti Zn Ti, Amm2, ×2, 19.13, +7.8
Ti Ti Zn Zn Ti Ti Ti Zn Zn Ti Ti Zn Ti Ti Ti Ti Ti Zn Ti Ti Ti Zn Ti Ti Ti Ti Ti Ti Ti Ti Zn Ti, Cmcm, ×1, 19.02, +10.9
Ti Ti Ti Ti Ti Ti Ti Ti Ti Ti Ti Zn Zn Ti Ti Zn Ti Ti Ti Ti Ti Zn Ti Ti Ti Zn Ti Zn Zn Ti Zn Ti, Amm2, ×2, 19.12, +8.7
Ti Ti Ti Ti Ti Ti Ti Zn Ti Zn Ti Zn Zn Ti Ti Ti Ti Ti Ti Ti Ti Zn Ti Ti Ti Zn Ti Zn Ti Ti Zn Ti, Amm2, ×2, 19.18, +7.7
Ti Ti Zn Zn Ti Ti Ti Zn Zn Ti Ti Ti Ti Ti Ti Ti Ti Zn Zn Ti Ti Zn Ti Ti Ti Ti Ti Ti Ti Ti Zn Ti, Amm2, ×2, 19.16, +9.3
Zn Ti Zn Ti Ti Ti Ti Ti Ti Ti Ti Ti Ti Ti Ti Zn Ti Zn Zn Ti Ti Zn Ti Ti Ti Ti Ti Zn Ti Ti Zn Ti, Amm2, ×2, 19.14, +9.0
Ti Ti Ti Ti Ti Ti Ti Ti Ti Ti Ti Zn Zn Ti Ti Zn Zn Ti Ti Ti Ti Zn Ti Ti Ti Ti Ti Zn Zn Ti Zn Ti, Amm2, ×2, 19.13, +8.1
Ti Ti Ti Ti Ti Ti Ti Zn Ti Ti Ti Zn Zn Ti Ti Ti Ti Ti Ti Ti Ti Zn Ti Zn Ti Zn Ti Ti Zn Ti Zn Ti, Amm2, ×2, 19.15, +7.8
Ti Zn Ti Ti Ti Ti Ti Zn Ti Ti Ti Ti Zn Ti Ti Ti Zn Ti Ti Ti Ti Zn Ti Zn Ti Ti Ti Zn Ti Ti Zn Ti, Amm2, ×2, 19.13, +7.9
Ti Ti Zn Ti Ti Ti Ti Ti Ti Ti Ti Zn Zn Ti Ti Ti Ti Ti Ti Ti Ti Zn Ti Zn Ti Zn Ti Zn Ti Ti Zn Ti, Amm2, ×2, 19.06, +11.2
Ti Ti Ti Ti Zn Ti Ti Ti Zn Ti Zn Ti Ti Ti Ti Ti Ti Ti Ti Zn Ti Zn Ti Ti Zn Ti Zn Ti Ti Ti Zn Ti, Amm2, ×2, 19.27, +6.1
Ti Ti Ti Ti Ti Ti Ti Zn Ti Zn Ti Zn Ti Ti Ti Ti Ti Ti Ti Ti Ti Zn Ti Zn Ti Ti Zn Zn Ti Ti Zn Ti, Amm2, ×2, 19.19, +7.4
Ti Ti Ti Ti Ti Ti Ti Zn Ti Zn Ti Zn Zn Ti Ti Ti Ti Ti Ti Ti Ti Zn Ti Ti Ti Ti Ti Zn Zn Ti Zn Ti, Amm2, ×2, 19.15, +7.9
Ti Ti Ti Ti Ti Ti Ti Ti Ti Zn Ti Zn Zn Ti Ti Ti Ti Ti Ti Ti Ti Zn Ti Ti Ti Zn Ti Zn Zn Ti Zn Ti, Amm2, ×2, 19.21, +4.7
Ti Ti Ti Ti Ti Ti Ti Ti Ti Zn Zn Zn Ti Ti Ti Ti Ti Ti Ti Ti Ti Zn Ti Ti Ti Zn Zn Zn Ti Ti Zn Ti, Amm2, ×2, 19.29, +4.5
Ti Ti Ti Ti Zn Ti Ti Zn Ti Zn Zn Ti Ti Ti Ti Ti Ti Ti Ti Ti Ti Zn Ti Ti Ti Zn Zn Ti Ti Ti Zn Ti, Amm2, ×2, 19.17, +8.4
Ti Ti Ti Ti Zn Ti Ti Zn Ti Zn Ti Ti Ti Ti Ti Ti Ti Ti Ti Ti Ti Zn Ti Zn Ti Zn Zn Ti Ti Ti Zn Ti, Amm2, ×2, 19.14, +8.1
Ti Zn Ti Ti Ti Ti Ti Zn Ti Ti Ti Zn Zn Ti Ti Ti Zn Ti Ti Ti Ti Zn Ti Ti Ti Ti Ti Ti Zn Ti Zn Ti, Amm2, ×2, 19.17, +8.3
Zn Ti Ti Ti Ti Ti Ti Ti Ti Ti Ti Ti Zn Ti Ti Zn Zn Ti Ti Ti Ti Zn Ti Ti Ti Ti Ti Zn Zn Ti Zn Ti, Amm2, ×2, 19.17, +8.4
Zn Zn Ti Ti Ti Ti Ti Ti Ti Ti Ti Zn Zn Ti Ti Zn Ti Ti Ti Ti Ti Zn Ti Ti Ti Ti Ti Ti Zn Ti Zn Ti, Amm2, ×2, 19.17, +8.4
Ti Ti Ti Ti Zn Ti Ti Zn Ti Zn Ti Ti Ti Ti Ti Ti Ti Ti Ti Zn Ti Zn Ti Zn Ti Ti Zn Ti Ti Ti Zn Ti, Amm2, ×2, 19.15, +8.1
Ti Ti Ti Ti Ti Ti Ti Zn Ti Zn Ti Zn Ti Ti Ti Ti Ti Zn Ti Ti Ti Zn Ti Zn Ti Ti Ti Zn Ti Ti Zn Ti, Amm2, ×2, 19.18, +8.2
Ti Ti Ti Ti Ti Ti Ti Zn Ti Zn Ti Zn Ti Ti Ti Ti Ti Ti Ti Ti Ti Zn Ti Zn Ti Ti Ti Zn Zn Ti Zn Ti, Amm2, ×2, 19.21, +7.7
Ti Ti Zn Zn Ti Ti Ti Ti Zn Ti Ti Ti Ti Ti Ti Ti Ti Zn Zn Ti Ti Zn Ti Ti Zn Ti Ti Ti Ti Ti Zn Ti, Cmcm, ×1, 19.32, +5.7
Zn Zn Ti Zn Ti Ti Ti Ti Ti Ti Ti Zn Ti Ti Ti Zn Zn Ti Ti Ti Ti Zn Ti Ti Ti Ti Ti Ti Ti Ti Zn Ti, Amm2, ×2, 19.13, +9.1
Ti Ti Ti Ti Ti Ti Ti Ti Ti Zn Zn Ti Ti Ti Ti Ti Ti Ti Ti Zn Ti Zn Ti Zn Ti Zn Zn Ti Ti Ti Zn Ti, Amm2, ×2, 19.19, +8.4
Zn Zn Ti Ti Ti Ti Ti Ti Ti Ti Ti Zn Zn Ti Ti Zn Zn Ti Ti Ti Ti Zn Ti Ti Ti Ti Ti Ti Ti Ti Zn Ti, Amm2, ×2, 19.14, +8.6
Ti Ti Ti Ti Ti Ti Ti Zn Ti Zn Ti Ti Ti Ti Ti Ti Ti Ti Zn Ti Ti Zn Ti Zn Ti Zn Ti Zn Ti Ti Zn Ti, Amm2, ×2, 19.15, +8.9
Ti Ti Ti Ti Zn Ti Ti Ti Ti Ti Zn Ti Ti Ti Ti Zn Ti Ti Ti Zn Ti Zn Ti Ti Ti Zn Zn Ti Ti Ti Zn Ti, Amm2, ×2, 19.15, +9.2
Zn Zn Ti Ti Ti Ti Ti Ti Ti Ti Ti Zn Ti Ti Ti Zn Ti Ti Ti Ti Ti Zn Ti Ti Ti Ti Zn Zn Ti Ti Zn Ti, Amm2, ×2, 19.12, +8.5
Ti Ti Ti Ti Ti Ti Ti Zn Ti Ti Ti Zn Ti Ti Ti Ti Ti Zn Ti Ti Ti Zn Ti Zn Ti Ti Ti Zn Zn Ti Zn Ti, Amm2, ×2, 19.18, +8.3
Ti Ti Ti Ti Ti Ti Ti Zn Ti Ti Zn Ti Ti Ti Ti Ti Ti Ti Ti Zn Ti Zn Ti Zn Ti Zn Zn Ti Ti Ti Zn Ti, Amm2, ×2, 19.14, +7.9
Zn Ti Ti Ti Ti Ti Ti Ti Ti Ti Ti Zn Zn Ti Ti Zn Ti Ti Ti Ti Ti Zn Ti Ti Ti Ti Ti Zn Zn Ti Zn Ti, Amm2, ×2, 19.25, +4.7
Ti Ti Ti Ti Ti Ti Ti Zn Ti Zn Ti Ti Ti Ti Ti Ti Ti Ti Ti Ti Ti Zn Ti Zn Ti Zn Ti Zn Zn Ti Zn Ti, Amm2, ×2, 19.16, +7.9
Zn Zn Ti Ti Zn Ti Ti Ti Ti Ti Ti Ti Ti Ti Ti Zn Zn Ti Ti Zn Ti Zn Ti Ti Ti Ti Ti Ti Ti Ti Zn Ti, Amm2, ×2, 19.26, +6.1
Zn Zn Ti Ti Ti Ti Ti Ti Ti Ti Ti Ti Zn Ti Ti Zn Zn Ti Ti Ti Ti Zn Ti Ti Ti Ti Ti Ti Zn Ti Zn Ti, Amm2, ×2, 19.29, +5.2
Ti Ti Ti Ti Ti Ti Ti Zn Ti Ti Ti Zn Ti Ti Ti Ti Ti Ti Ti Ti Ti Zn Ti Zn Ti Zn Ti Zn Zn Ti Zn Ti, Cmcm, ×1, 19.20, +7.2
Zn Ti Zn Zn Ti Ti Ti Ti Ti Ti Ti Zn Ti Ti Ti Zn Ti Zn Ti Ti Ti Zn Ti Ti Ti Ti Ti Ti Ti Ti Zn Ti, Amm2, ×2, 19.14, +9.0
Ti Ti Zn Ti Ti Ti Ti Zn Zn Ti Ti Ti Ti Ti Ti Ti Ti Zn Zn Ti Ti Zn Ti Ti Ti Ti Ti Zn Ti Ti Zn Ti, Amm2, ×2, 19.02, +11.0
Ti Ti Zn Ti Ti Ti Ti Zn Ti Ti Ti Zn Zn Ti Ti Ti Ti Ti Ti Ti Ti Zn Ti Ti Ti Zn Ti Zn Ti Ti Zn Ti, Amm2, ×2, 19.05, +11.2
Ti Ti Ti Ti Ti Ti Ti Zn Ti Ti Ti Ti Zn Ti Ti Ti Zn Ti Ti Ti Ti Zn Ti Zn Ti Ti Ti Zn Zn Ti Zn Ti, Amm2, ×2, 19.14, +7.8
Ti Ti Zn Ti Ti Ti Ti Ti Ti Ti Ti Zn Ti Ti Ti Ti Ti Zn Ti Ti Ti Zn Ti Zn Zn Ti Ti Zn Ti Ti Zn Ti, Amm2, ×2, 19.14, +8.6
Ti Zn Ti Ti Ti Ti Ti Zn Ti Ti Ti Zn Zn Ti Ti Ti Ti Ti Ti Ti Ti Zn Ti Zn Ti Ti Ti Ti Zn Ti Zn Ti, Amm2, ×2, 19.14, +7.8
Ti Ti Ti Zn Ti Ti Ti Zn Ti Ti Zn Zn Ti Ti Ti Ti Ti Ti Ti Ti Ti Zn Ti Zn Ti Zn Ti Ti Ti Ti Zn Ti, Amm2, ×2, 19.05, +11.2
Ti Zn Ti Ti Ti Ti Ti Ti Zn Ti Ti Zn Zn Ti Ti Ti Ti Ti Ti Ti Ti Zn Ti Ti Ti Ti Ti Zn Zn Ti Zn Ti, Amm2, ×2, 19.13, +9.0
Ti Ti Ti Ti Ti Ti Ti Zn Ti Zn Ti Zn Ti Ti Ti Ti Ti Ti Ti Ti Ti Zn Ti Ti Ti Zn Zn Zn Ti Ti Zn Ti, Amm2, ×2, 19.14, +7.7
Zn Zn Ti Ti Ti Ti Ti Ti Ti Ti Ti Zn Ti Ti Ti Zn Zn Ti Ti Ti Ti Zn Ti Ti Ti Ti Ti Ti Zn Ti Zn Ti, Amm2, ×2, 19.15, +8.6
Ti Ti Ti Ti Ti Ti Ti Zn Ti Ti Ti Ti Zn Ti Ti Ti Ti Ti Ti Ti Ti Zn Ti Zn Ti Zn Ti Zn Zn Ti Zn Ti, Amm2, ×2, 19.15, +7.8
Ti Ti Ti Ti Ti Ti Ti Zn Ti Ti Zn Ti Ti Ti Ti Ti Ti Ti Ti Ti Ti Zn Ti Zn Ti Zn Zn Zn Ti Ti Zn Ti, Amm2, ×2, 19.14, +7.8
Ti Zn Ti Ti Ti Ti Ti Ti Ti Ti Ti Zn Zn Ti Ti Zn Ti Ti Ti Ti Ti Zn Ti Ti Ti Ti Ti Zn Zn Ti Zn Ti, Amm2, ×2, 19.13, +8.1
Ti Ti Ti Ti Zn Ti Ti Zn Ti Zn Ti Ti Zn Ti Ti Ti Ti Ti Ti Ti Ti Zn Ti Zn Ti Zn Ti Ti Ti Ti Zn Ti, Amm2, ×2, 19.12, +8.8
Ti Ti Ti Ti Ti Ti Ti Ti Ti Zn Ti Zn Zn Ti Ti Ti Ti Ti Ti Ti Ti Zn Ti Zn Ti Zn Ti Zn Ti Ti Zn Ti, Amm2, ×2, 19.15, +7.8
Ti Ti Ti Ti Ti Ti Ti Zn Ti Zn Ti Zn Zn Ti Ti Ti Ti Ti Ti Ti Ti Zn Ti Zn Ti Ti Ti Zn Ti Ti Zn Ti, Cmcm, ×1, 19.20, +7.1
Ti Zn Ti Zn Ti Ti Ti Zn Ti Ti Ti Zn Ti Ti Ti Ti Zn Ti Ti Ti Ti Zn Ti Zn Ti Ti Ti Ti Ti Ti Zn Ti, Amm2, ×2, 19.12, +8.4
Ti Zn Ti Ti Ti Ti Ti Ti Ti Ti Ti Zn Zn Ti Ti Zn Zn Ti Ti Ti Ti Zn Ti Ti Ti Ti Ti Zn Ti Ti Zn Ti, Amm2, ×2, 19.14, +7.9
Ti Ti Ti Ti Zn Ti Ti Ti Ti Zn Zn Ti Ti Ti Ti Ti Ti Ti Ti Zn Ti Zn Ti Zn Ti Zn Ti Ti Ti Ti Zn Ti, Amm2, ×2, 19.17, +8.4
Ti Ti Ti Ti Zn Ti Ti Zn Ti Zn Zn Ti Ti Ti Ti Ti Ti Ti Ti Zn Ti Zn Ti Zn Ti Ti Ti Ti Ti Ti Zn Ti, Amm2, ×2, 19.15, +8.1
Ti Zn Ti Ti Ti Ti Ti Zn Ti Ti Ti Ti Zn Ti Ti Ti Zn Ti Ti Ti Ti Zn Ti Ti Ti Ti Ti Zn Zn Ti Zn Ti, Amm2, ×2, 19.18, +8.3
Ti Ti Ti Ti Ti Ti Ti Zn Ti Zn Ti Ti Ti Ti Ti Ti Ti Ti Zn Ti Ti Zn Ti Zn Ti Zn Zn Ti Ti Ti Zn Ti, Amm2, ×2, 19.13, +9.0
Ti Ti Ti Ti Ti Ti Ti Zn Ti Zn Ti Zn Zn Ti Ti Ti Ti Ti Ti Ti Ti Zn Ti Ti Ti Zn Ti Ti Zn Ti Zn Ti, Cmcm, ×1, 19.17, +8.2
Ti Ti Ti Ti Ti Ti Ti Zn Ti Zn Ti Zn Ti Ti Ti Ti Ti Ti Ti Ti Ti Zn Ti Zn Ti Zn Zn Ti Ti Ti Zn Ti, Amm2, ×2, 19.15, +7.7
Ti Zn Ti Ti Ti Ti Ti Ti Ti Ti Ti Zn Zn Ti Ti Ti Zn Ti Ti Ti Ti Zn Ti Ti Ti Ti Ti Zn Zn Ti Zn Ti, Amm2, ×2, 19.32, +4.2
Ti Ti Zn Zn Ti Ti Ti Zn Ti Ti Ti Zn Ti Ti Ti Ti Ti Ti Ti Ti Ti Zn Ti Zn Ti Zn Ti Ti Ti Ti Zn Ti, Amm2, ×2, 19.07, +10.6
Ti Zn Ti Ti Ti Ti Ti Zn Ti Ti Ti Zn Zn Ti Ti Ti Ti Ti Ti Ti Ti Zn Ti Ti Ti Ti Ti Zn Zn Ti Zn Ti, Amm2, ×2, 19.15, +8.3
Ti Zn Ti Ti Ti Ti Ti Zn Ti Ti Ti Zn Ti Ti Ti Ti Ti Ti Ti Ti Ti Zn Ti Zn Ti Ti Zn Zn Ti Ti Zn Ti, Amm2, ×2, 19.16, +8.0
Ti Ti Zn Zn Ti Ti Ti Zn Ti Ti Ti Ti Ti Ti Ti Ti Ti Ti Zn Ti Ti Zn Ti Zn Ti Zn Ti Ti Ti Ti Zn Ti, Amm2, ×2, 19.14, +8.8
Ti Ti Ti Ti Ti Ti Ti Zn Ti Zn Ti Ti Zn Ti Ti Ti Ti Ti Ti Ti Ti Zn Ti Zn Ti Zn Ti Zn Ti Ti Zn Ti, Amm2, ×2, 19.15, +7.9
Ti Ti Ti Ti Ti Ti Ti Zn Ti Zn Zn Ti Ti Ti Ti Ti Ti Ti Ti Ti Ti Zn Ti Zn Ti Ti Zn Zn Ti Ti Zn Ti, Amm2, ×2, 19.14, +7.8
Ti Ti Zn Zn Ti Ti Ti Zn Ti Ti Ti Ti Ti Ti Ti Ti Ti Zn Zn Ti Ti Zn Ti Zn Ti Ti Ti Ti Ti Ti Zn Ti, Amm2, ×2, 19.30, +5.0
Ti Ti Ti Ti Zn Ti Ti Zn Ti Ti Zn Ti Ti Ti Ti Ti Ti Ti Ti Ti Ti Zn Ti Zn Ti Zn Zn Ti Ti Ti Zn Ti, Amm2, ×2, 19.14, +7.9
Ti Ti Ti Ti Ti Ti Ti Ti Ti Zn Ti Ti Zn Ti Ti Ti Ti Ti Ti Ti Ti Zn Ti Zn Ti Zn Ti Zn Zn Ti Zn Ti, Cmcm, ×1, 19.18, +8.2
Ti Ti Ti Ti Ti Ti Ti Ti Ti Zn Zn Ti Ti Ti Ti Ti Ti Ti Ti Ti Ti Zn Ti Zn Ti Zn Zn Zn Ti Ti Zn Ti, Amm2, ×2, 19.17, +8.3
Ti Ti Zn Zn Ti Ti Ti Zn Ti Ti Ti Zn Ti Ti Ti Ti Ti Zn Ti Ti Ti Zn Ti Zn Ti Ti Ti Ti Ti Ti Zn Ti, Amm2, ×2, 19.14, +8.6
Ti Ti Ti Ti Ti Ti Ti Zn Ti Ti Ti Zn Zn Ti Ti Ti Ti Ti Ti Ti Ti Zn Ti Zn Ti Ti Ti Zn Zn Ti Zn Ti, Amm2, ×2, 19.28, +3.6
Zn Ti Ti Ti Ti Ti Ti Ti Ti Ti Ti Zn Ti Ti Ti Zn Zn Ti Ti Ti Ti Zn Ti Ti Ti Ti Ti Zn Zn Ti Zn Ti, Amm2, ×2, 19.15, +8.1
Ti Ti Ti Ti Ti Ti Ti Ti Ti Ti Ti Zn Zn Ti Ti Ti Zn Ti Ti Ti Ti Zn Ti Zn Ti Ti Ti Zn Zn Ti Zn Ti, Amm2, ×2, 19.15, +8.3
Ti Zn Ti Ti Ti Ti Ti Zn Ti Ti Ti Zn Ti Ti Ti Ti Zn Ti Ti Ti Ti Zn Ti Zn Ti Ti Ti Zn Ti Ti Zn Ti, Amm2, ×2, 19.25, +4.0
Ti Ti Ti Ti Zn Ti Ti Ti Ti Ti Zn Ti Ti Ti Ti Ti Ti Ti Ti Zn Ti Zn Ti Zn Ti Zn Zn Ti Ti Ti Zn Ti, Amm2, ×2, 19.15, +8.6
Zn Zn Ti Ti Ti Ti Ti Ti Ti Ti Ti Ti Zn Ti Ti Ti Zn Ti Ti Ti Ti Zn Ti Ti Ti Ti Ti Zn Zn Ti Zn Ti, Amm2, ×2, 19.18, +8.4
Ti Ti Ti Ti Ti Ti Ti Zn Ti Zn Ti Zn Ti Ti Ti Ti Ti Ti Ti Ti Ti Zn Ti Zn Ti Zn Ti Ti Zn Ti Zn Ti, Amm2, ×2, 19.15, +7.9
Ti Zn Ti Ti Ti Ti Ti Zn Ti Ti Ti Zn Ti Ti Ti Ti Ti Ti Ti Ti Ti Zn Ti Zn Ti Ti Ti Zn Zn Ti Zn Ti, Amm2, ×2, 19.19, +7.4
Ti Ti Ti Ti Ti Ti Ti Zn Ti Zn Zn Ti Ti Ti Ti Ti Ti Ti Ti Zn Ti Zn Ti Ti Ti Zn Zn Ti Ti Ti Zn Ti, Amm2, ×2, 19.18, +8.4
Zn Ti Ti Ti Ti Ti Ti Ti Ti Ti Ti Zn Zn Ti Ti Zn Zn Ti Ti Ti Ti Zn Ti Ti Ti Ti Ti Ti Zn Ti Zn Ti, Amm2, ×2, 19.17, +8.4
Ti Ti Ti Ti Ti Ti Ti Zn Ti Zn Ti Zn Ti Ti Ti Ti Ti Zn Ti Ti Ti Zn Ti Ti Ti Ti Ti Zn Zn Ti Zn Ti, Amm2, ×2, 19.05, +11.2
Ti Ti Zn Ti Ti Ti Ti Zn Ti Ti Ti Zn Ti Ti Ti Ti Ti Ti Ti Ti Ti Zn Ti Zn Ti Ti Ti Zn Zn Ti Zn Ti, Amm2, ×2, 19.18, +10.9
Ti Ti Ti Ti Zn Ti Ti Ti Ti Zn Zn Ti Ti Ti Ti Ti Ti Ti Ti Zn Ti Zn Ti Zn Ti Ti Zn Ti Ti Ti Zn Ti, Amm2, ×2, 19.14, +8.6
Zn Ti Zn Ti Ti Ti Ti Ti Ti Ti Ti Zn Zn Ti Ti Zn Ti Ti Ti Ti Ti Zn Ti Ti Ti Ti Ti Zn Ti Ti Zn Ti, Amm2, ×2, 19.14, +8.6
Zn Zn Ti Ti Ti Ti Ti Ti Ti Ti Ti Zn Zn Ti Ti Ti Ti Ti Ti Ti Ti Zn Ti Ti Ti Ti Ti Zn Zn Ti Zn Ti, Amm2, ×2, 19.13, +8.1

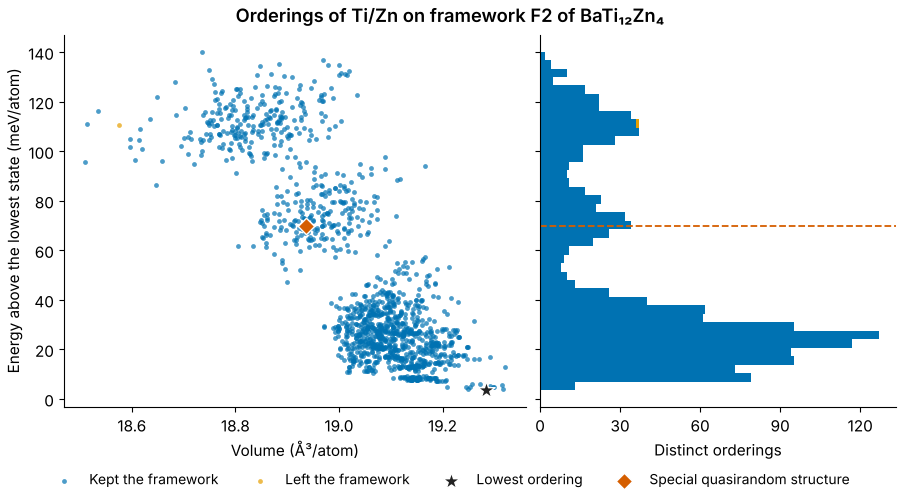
A sample of 1,388 orderings of Ti/Zn in the 34-atom cell of framework F2, weighted towards low energies, lies from +3.6 to +140.3 meV/atom once relaxed. The special quasirandom structure lies at +69.7. In 1 the atoms left the framework.
